# Thermoelectric transport: VBSO3, polymorph S2

The bands are VASP's, in r²SCAN, with a Hubbard U where the polymorph has one.

The nominal charges in VBSO3 are V +5, B +3, S -2 and O -2.

## Thermoelectric transport in VBSO3 (S2)

The values are those of state S2, which stands for the polymorph. The bands, and any rates of scattering, are those of the calculation of the carriers.

### From the bands alone

The Seebeck coefficient S is the mean entropy that a carrier takes with it, over its charge. It depends on how the time between collisions changes with energy, and not on its size, so with few carriers, all of one kind, the bands nearly settle it. Rigid bands are filled to each doping. Two simple models show how much it hangs on the scattering: one time for all carriers, and a rate in proportion to the density of states, as sound waves give. σ/τ is the conductivity for each second of that one time. A mean S is tr(σS)/tr σ, in which each direction counts by its conductivity, so off-diagonal terms can put it outside the three entries shown. The second model's rate can turn the sign of S, which is that model's doing and no prediction. Where heat excites about as many carriers as the doping gives, electrons and holes cancel in S, which then hangs on the gap and on the ratio of their times.

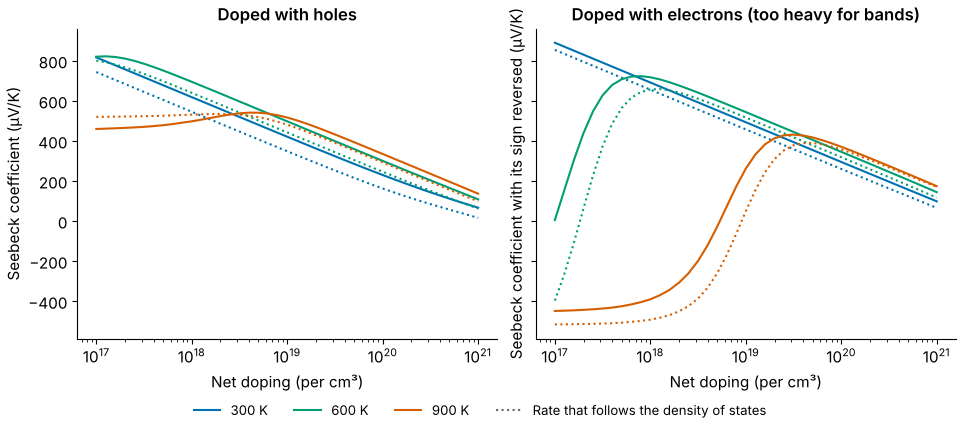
The Seebeck coefficient of VBSO3 (S2) from its bands alone, for grains side by side. Solid lines give every carrier the same time between collisions, and dotted ones a rate of scattering in proportion to the density of states. Where the carriers are too heavy for bands, the values are only formal.

With holes, BoltzTraP2's sums give the following, with S in μV/K:

| T (K) | Net doping per cm³ | Fermi level into the band (eV) | S xx | S yy | S zz | Mean S | Mean S in the second model | σ/τ (S/(m s)) |
| --- | --- | --- | --- | --- | --- | --- | --- | --- |
| 300 | 10¹⁷ | −0.182 | +858 | +802 | +791 | +817 | +744 | 2.03×10¹⁵ |
| 300 | 3×10¹⁷ | −0.154 | +764 | +707 | +697 | +722 | +649 | 6.09×10¹⁵ |
| 300 | 10¹⁸ | −0.123 | +660 | +603 | +593 | +619 | +546 | 2.03×10¹⁶ |
| 300 | 3×10¹⁸ | −0.094 | +566 | +509 | +499 | +524 | +451 | 6.08×10¹⁶ |
| 300 | 10¹⁹ | −0.063 | +463 | +406 | +396 | +421 | +349 | 2.02×10¹⁷ |
| 300 | 3×10¹⁹ | −0.033 | +371 | +312 | +303 | +328 | +257 | 5.98×10¹⁷ |
| 300 | 10²⁰ | +0.002 | +276 | +213 | +206 | +230 | +163 | 1.92×10¹⁸ |
| 300 | 3×10²⁰ | +0.041 | +203 | +128 | +130 | +147 | +88 | 5.23×10¹⁸ |
| 300 | 10²¹ | +0.100 | +147 | +42 | +71 | +67 | +16 | 1.31×10¹⁹ |
| 600 | 10¹⁷ | −0.424 | +817 | +804 | +805 | +820 | +801 | 1.56×10¹⁵ |
| 600 | 3×10¹⁷ | −0.376 | +847 | +767 | +787 | +789 | +739 | 3.90×10¹⁵ |
| 600 | 10¹⁸ | −0.314 | +764 | +673 | +696 | +695 | +640 | 1.27×10¹⁶ |
| 600 | 3×10¹⁸ | −0.258 | +672 | +579 | +603 | +601 | +546 | 3.79×10¹⁶ |
| 600 | 10¹⁹ | −0.195 | +568 | +475 | +499 | +498 | +442 | 1.26×10¹⁷ |
| 600 | 3×10¹⁹ | −0.138 | +474 | +381 | +405 | +403 | +348 | 3.75×10¹⁷ |
| 600 | 10²⁰ | −0.073 | +371 | +278 | +304 | +301 | +246 | 1.22×10¹⁸ |
| 600 | 3×10²⁰ | −0.011 | +280 | +184 | +216 | +208 | +156 | 3.41×10¹⁸ |
| 600 | 10²¹ | +0.070 | +180 | +82 | +130 | +109 | +62 | 9.05×10¹⁸ |
| 900 | 10¹⁷ | −0.461 | +403 | +441 | +431 | +460 | +520 | 2.36×10¹⁶ |
| 900 | 3×10¹⁷ | −0.458 | +419 | +450 | +444 | +470 | +523 | 2.43×10¹⁶ |
| 900 | 10¹⁸ | −0.447 | +469 | +477 | +482 | +498 | +531 | 2.71×10¹⁶ |
| 900 | 3×10¹⁸ | −0.417 | +551 | +514 | +539 | +537 | +532 | 3.76×10¹⁶ |
| 900 | 10¹⁹ | −0.348 | +573 | +494 | +537 | +517 | +481 | 8.78×10¹⁶ |
| 900 | 3×10¹⁹ | −0.266 | +502 | +414 | +460 | +437 | +395 | 2.48×10¹⁷ |
| 900 | 10²⁰ | −0.171 | +401 | +312 | +360 | +335 | +293 | 8.07×10¹⁷ |
| 900 | 3×10²⁰ | −0.082 | +307 | +217 | +269 | +241 | +199 | 2.30×10¹⁸ |
| 900 | 10²¹ | +0.027 | +203 | +111 | +174 | +137 | +98 | 6.40×10¹⁸ |

With four different tenths of the k-points left out of the fit, the mean S at 300 K and 10¹⁹ holes per cm³ is +421.0, +420.6, +421.1 and +420.9.

With electrons, which are too heavy for band transport, so that these are formal values, BoltzTraP2's sums give the following, with S in μV/K:

| T (K) | Net doping per cm³ | Fermi level into the band (eV) | S xx | S yy | S zz | Mean S | Mean S in the second model | σ/τ (S/(m s)) |
| --- | --- | --- | --- | --- | --- | --- | --- | --- |
| 300 | 10¹⁷ | −0.217 | −878 | −902 | −895 | −890 | −854 | 4.39×10¹⁴ |
| 300 | 3×10¹⁷ | −0.189 | −783 | −808 | −801 | −795 | −760 | 1.32×10¹⁵ |
| 300 | 10¹⁸ | −0.158 | −680 | −704 | −697 | −692 | −656 | 4.38×10¹⁵ |
| 300 | 3×10¹⁸ | −0.129 | −585 | −609 | −602 | −597 | −561 | 1.31×10¹⁶ |
| 300 | 10¹⁹ | −0.098 | −481 | −505 | −499 | −493 | −458 | 4.37×10¹⁶ |
| 300 | 3×10¹⁹ | −0.069 | −386 | −411 | −405 | −399 | −363 | 1.31×10¹⁷ |
| 300 | 10²⁰ | −0.037 | −282 | −307 | −303 | −295 | −260 | 4.27×10¹⁷ |
| 300 | 3×10²⁰ | −0.004 | −187 | −213 | −214 | −201 | −167 | 1.22×10¹⁸ |
| 300 | 10²¹ | +0.040 | −82 | −109 | −123 | −99 | −66 | 3.34×10¹⁸ |
| 600 | 10¹⁷ | −0.482 | −344 | +45 | −133 | −5 | +397 | 5.29×10¹⁴ |
| 600 | 3×10¹⁷ | −0.433 | −724 | −587 | −670 | −610 | −341 | 8.18×10¹⁴ |
| 600 | 10¹⁸ | −0.372 | −729 | −719 | −739 | −718 | −657 | 2.38×10¹⁵ |
| 600 | 3×10¹⁸ | −0.315 | −646 | −649 | −662 | −645 | −614 | 7.03×10¹⁵ |
| 600 | 10¹⁹ | −0.253 | −543 | −549 | −561 | −544 | −517 | 2.34×10¹⁶ |
| 600 | 3×10¹⁹ | −0.196 | −448 | −454 | −466 | −449 | −423 | 6.97×10¹⁶ |
| 600 | 10²⁰ | −0.133 | −345 | −350 | −362 | −346 | −319 | 2.29×10¹⁷ |
| 600 | 3×10²⁰ | −0.074 | −250 | −254 | −268 | −250 | −223 | 6.57×10¹⁷ |
| 600 | 10²¹ | −0.003 | −148 | −147 | −163 | −144 | −117 | 1.87×10¹⁸ |
| 900 | 10¹⁷ | −0.535 | +385 | +430 | +417 | +449 | +516 | 2.29×10¹⁶ |
| 900 | 3×10¹⁷ | −0.532 | +367 | +419 | +402 | +437 | +512 | 2.22×10¹⁶ |
| 900 | 10¹⁸ | −0.521 | +298 | +374 | +344 | +390 | +492 | 2.03×10¹⁶ |
| 900 | 3×10¹⁸ | −0.491 | +75 | +206 | +142 | +214 | +396 | 1.72×10¹⁶ |
| 900 | 10¹⁹ | −0.422 | −355 | −256 | −320 | −262 | −49 | 1.97×10¹⁶ |
| 900 | 3×10¹⁹ | −0.340 | −451 | −431 | −450 | −432 | −375 | 4.51×10¹⁶ |
| 900 | 10²⁰ | −0.246 | −376 | −372 | −380 | −371 | −357 | 1.43×10¹⁷ |
| 900 | 3×10²⁰ | −0.159 | −284 | −280 | −288 | −280 | −272 | 4.14×10¹⁷ |
| 900 | 10²¹ | −0.057 | −181 | −174 | −182 | −174 | −171 | 1.22×10¹⁸ |

With four different tenths of the k-points left out of the fit, the mean S at 300 K and 10¹⁹ electrons per cm³ is −493.4, −493.3, −493.2 and −493.4.

### Limits

The error bar on a Seebeck coefficient from the bands alone is its largest change when a tenth of the k-points is left out of the fit. That covers the sampling alone, and not the functional or the model. Along (0.93, 0.24, −0.29) and (0.27, 0.11, 0.96) the holes' mass is over 3, so their motion that way would be by hopping, and band transport's values along it aren't to be believed. The calculation of S2's vibrations gave no static permittivity, so its carriers' coupling to them isn't given. U − J is 1.9 eV on V d, as fixed by matching HSE06's moment in this compound. The moments were started opposed, as in the lowest of the calculated orders that fit this cell, and the cell ended with 0.0 μB. That state is kept at every temperature. Any open shell's filling is the one in which the run settled, and wasn't compared with others. No power factor is given. Moments that heat has disordered would scatter the carriers and change their bands, which this calculation leaves out. The electrons are so heavy that they may hop, and the Seebeck coefficient of a band then doesn't apply. The bands are taken as rigid, and as they are at 0 K. Whether the crystal can be doped so far, or survives these temperatures, isn't decided here.
